# Phonon polaritons: AgB3PbF12, polymorph S1

The nominal charges in AgB3PbF12 are Ag +1, B +3, Pb +2 and F -1.

The modes are from r²SCAN+rVV10, and the response to a field from r²SCAN, in our DFT code.

Light and a polar vibration of the same frequency mix into a phonon polariton. Its wave vector is k = 2πν√ε(ν), where ε(ν) is ε∞ plus each mode's S/(ν₀² − ν²). The strengths S follow from the Born charges and the modes, and are printed in the log of the infrared spectrum.

With ε∞ of 2.182, 2.226 and 2.179 along x, y and z, and without damping, these give the following. A dash marks a negative permittivity, at which no wave travels. Only the diagonal is used, which is approximate in a crystal of this low symmetry.

| cm⁻¹ | ε xx | ε yy | ε zz | k/2π along x, y, z's fields (cm⁻¹) |
| --- | --- | --- | --- | --- |
| 20.4 | 6.99 | 8.43 | 7.17 | 54 59 55 |
| 40.4 | 8.12 | 10.41 | 8.23 | 115 130 116 |
| 60.4 | 6.78 | 18.39 | 8.36 | 157 259 175 |
| 80.4 | 23.57 | 11.46 | 13.61 | 390 272 297 |
| 100.4 | -3.37 | -0.13 | 9.86 | – – 315 |
| 120.4 | -21.67 | -21.82 | 0.65 | – – 97 |
| 140.4 | -0.21 | 11.73 | -5.78 | – 481 – |
| 160.4 | 0.83 | 2.22 | 7.98 | 146 239 453 |
| 180.4 | -0.08 | -4.76 | 0.03 | – – 33 |
| 200.4 | 1.01 | 0.12 | 1.02 | 201 69 202 |
| 220.4 | 1.60 | 1.06 | 1.56 | 279 227 276 |
| 240.4 | 1.90 | 1.52 | 1.86 | 331 296 328 |
| 260.4 | 2.10 | 1.80 | 2.07 | 377 350 375 |
| 280.4 | 2.25 | 2.00 | 2.23 | 421 397 419 |
| 300.4 | 2.38 | 2.15 | 2.36 | 464 440 461 |
| 320.4 | 2.52 | 2.27 | 2.49 | 508 483 505 |
| 340.4 | 2.98 | 2.39 | 3.01 | 587 526 591 |
| 360.4 | 3.22 | 2.41 | 3.54 | 646 560 678 |
| 380.4 | 2.45 | 2.45 | 2.37 | 595 596 586 |
| 400.4 | 2.59 | 2.52 | 2.58 | 644 636 643 |
| 420.4 | 2.67 | 2.58 | 2.66 | 687 675 686 |
| 440.4 | 2.74 | 2.63 | 2.73 | 729 714 728 |
| 460.4 | 2.82 | 2.68 | 2.81 | 773 754 772 |
| 480.4 | 2.93 | 2.74 | 2.92 | 822 795 822 |
| 500.4 | 3.25 | 2.90 | 3.29 | 902 851 908 |
| 520.4 | 2.39 | 2.62 | 2.74 | 804 843 861 |
| 540.4 | 2.48 | 2.74 | 2.59 | 852 895 870 |
| 560.4 | 2.71 | 2.80 | 2.76 | 923 938 931 |
| 580.4 | 2.81 | 2.85 | 2.84 | 973 980 979 |
| 600.4 | 2.88 | 2.89 | 2.91 | 1019 1021 1024 |
| 620.4 | 2.95 | 2.94 | 2.97 | 1065 1063 1069 |
| 640.4 | 3.01 | 2.98 | 3.03 | 1110 1105 1115 |
| 660.4 | 3.07 | 3.03 | 3.09 | 1157 1149 1161 |
| 680.4 | 3.14 | 3.08 | 3.16 | 1205 1193 1209 |
| 700.4 | 3.21 | 3.13 | 3.23 | 1254 1239 1259 |
| 720.4 | 3.29 | 3.19 | 3.32 | 1307 1286 1312 |
| 740.4 | 3.39 | 3.26 | 3.42 | 1363 1336 1369 |
| 760.4 | 3.53 | 3.33 | 3.56 | 1428 1388 1436 |
| 780.4 | 3.41 | 3.39 | 3.24 | 1441 1437 1405 |
| 800.4 | 3.69 | 3.50 | 3.70 | 1537 1498 1539 |
| 820.4 | 3.87 | 3.62 | 3.90 | 1615 1561 1620 |
| 840.4 | 4.10 | 3.76 | 4.13 | 1701 1630 1708 |
| 860.4 | 4.38 | 3.93 | 4.43 | 1801 1706 1811 |
| 880.4 | 4.77 | 4.15 | 4.84 | 1923 1794 1936 |
| 900.4 | 5.34 | 4.44 | 5.43 | 2081 1897 2099 |
| 920.4 | 6.26 | 4.84 | 6.42 | 2302 2025 2332 |
| 940.4 | 8.03 | 5.48 | 8.40 | 2664 2201 2726 |
| 960.4 | 13.19 | 6.83 | 14.94 | 3489 2510 3712 |
| 980.4 | 243.57 | -7.88 | -3.52 | 15301 – – |
| 1000.4 | -5.31 | 7.01 | -3.47 | – 2649 – |
| 1020.4 | 1.38 | 10.31 | 2.44 | 1200 3276 1593 |
| 1040.4 | 16.01 | 232.05 | -7.27 | 4163 15849 – |
| 1060.4 | 1693.71 | 2.02 | 3506.21 | 43640 1507 62790 |
| 1080.4 | -0.19 | 5.53 | -1.83 | – 2541 – |
| 1100.4 | -1.52 | -5.75 | -1.64 | – – – |
| 1120.4 | -0.54 | -1.68 | -0.64 | – – – |
| 1140.4 | -0.03 | -0.77 | -0.11 | – – – |
| 1160.4 | 0.31 | -0.21 | 0.25 | 645 – 584 |
| 1180.4 | 0.56 | 0.18 | 0.51 | 881 499 844 |
| 1200.4 | 0.75 | 0.46 | 0.71 | 1037 814 1010 |
| 1220.4 | 0.90 | 0.67 | 0.86 | 1156 1002 1135 |
| 1240.4 | 1.02 | 0.84 | 0.99 | 1252 1139 1235 |
| 1260.4 | 1.12 | 0.98 | 1.10 | 1335 1249 1320 |
| 1280.4 | 1.21 | 1.10 | 1.19 | 1407 1340 1394 |
| 1300.4 | 1.28 | 1.19 | 1.26 | 1472 1419 1460 |
| 1320.4 | 1.35 | 1.27 | 1.33 | 1532 1490 1521 |
| 1340.4 | 1.40 | 1.34 | 1.38 | 1587 1554 1577 |
| 1360.4 | 1.45 | 1.41 | 1.44 | 1639 1613 1630 |
| 1380.4 | 1.50 | 1.46 | 1.48 | 1689 1667 1680 |
| 1400.4 | 1.54 | 1.51 | 1.52 | 1736 1719 1728 |
| 1420.4 | 1.57 | 1.55 | 1.56 | 1781 1768 1773 |
| 1440.4 | 1.60 | 1.59 | 1.59 | 1825 1815 1817 |
| 1460.4 | 1.63 | 1.62 | 1.62 | 1867 1861 1860 |

Where some of the whole tensor's principal values are negative and others positive the crystal is hyperbolic, and guides light on cones. These are the ranges over which the number of negative values stays the same, leaving out those narrower than 3 cm⁻¹:

| From (cm⁻¹) | To (cm⁻¹) | Signs |
| --- | --- | --- |
| 106 | 110 | one principal value negative |
| 120 | 129 | two negative |
| 129 | 135 | one principal value negative |
| 137 | 141 | two negative |
| 142 | 147 | two negative |
| 162 | 170 | one principal value negative |
| 176 | 179 | all three negative |
| 182 | 197 | one principal value negative |
| 983 | 1010 | two negative |
| 1010 | 1018 | one principal value negative |
| 1037 | 1041 | one principal value negative |
| 1043 | 1048 | all three negative |
| 1048 | 1051 | two negative |
| 1052 | 1055 | two negative |
| 1060 | 1064 | two negative |
| 1064 | 1077 | all three negative |
| 1084 | 1100 | all three negative |
| 1100 | 1127 | all three negative |
| 1128 | 1141 | all three negative |
| 1141 | 1146 | two negative |
| 1146 | 1170 | one principal value negative |

A flat face binds a surface polariton near where ε rises through −1, and a small sphere resonates where it rises through −2. Taking each axis as if it were isotropic, and leaving out crossings that lie within 1 cm⁻¹ of a mode with strength along that axis:

| Axis | ε = −1 (cm⁻¹) | ε = −2 (cm⁻¹) |
| --- | --- | --- |
| x | 85, 101, 114, 129, 138, 149, 158, 176, 1012, 1038, 1055, 1058, 1079, 1109 | 85, 101, 114, 129, 136, 156, 174, 1009, 1038, 1054, 1058, 1076, 1095 |
| y | 66, 71, 88, 106, 127, 146, 149, 157, 175, 190, 982, 1059, 1076, 1079, 1134 | 66, 71, 88, 99, 105, 126, 146, 157, 175, 186, 982, 1059, 1076, 1079, 1116 |
| z | 85, 99, 109, 114, 132, 146, 150, 168, 174, 1008, 1042, 1047, 1059, 1082, 1111 | 85, 99, 109, 114, 132, 145, 150, 166, 172, 1004, 1042, 1046, 1059, 1080, 1096 |

With a break of under 0.5 cm⁻¹ taken as none, the widest band in which ε is under −1 is 981.1–1011.9 cm⁻¹ along x, 1082.0–1134.2 cm⁻¹ along y and 1084.2–1111.4 cm⁻¹ along z. Such a band can end within 1 cm⁻¹ of a mode, and so at a crossing that the table leaves out.

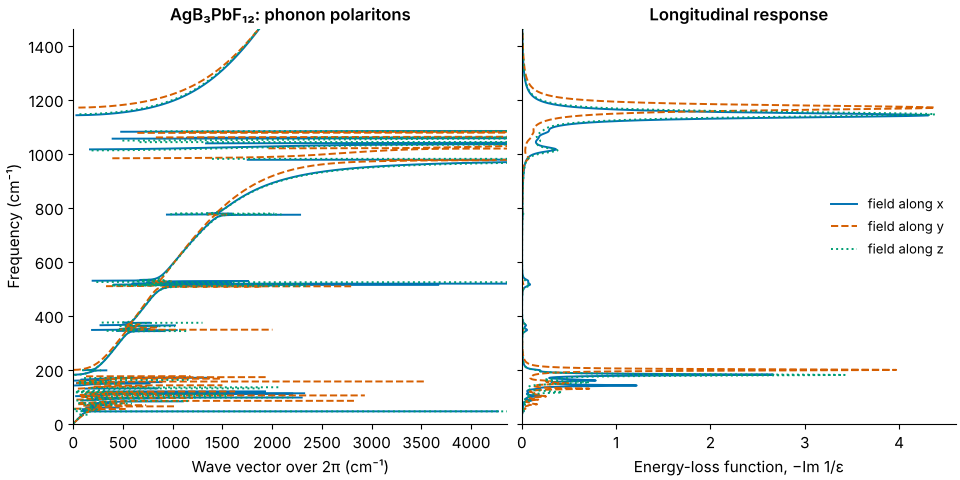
Left: the dispersion of light in polymorph S1 of AgB3PbF12, without damping, for a field along each Cartesian axis. No wave travels where a curve is missing. Right: the energy-loss function with the assumed widths, which peaks at the longitudinal frequencies.

The widest ranges over which it is hyperbolic without a break, on a grid with steps of 0.24 cm⁻¹, are 983–1018, 1141–1170 and 179–199 cm⁻¹.
